# Bound pairs of defects: AlCrGaAgBr8O, polymorph F1

The nominal charges in AlCrGaAgBr8O are Al +3, Cr +3, Ga +3, Ag +1, Br -1 and O -2.

Defects of opposite charge attract, and two antisites that undo each other can sit side by side. So the cheapest neutral exchanges or pairs of vacancies were put in one cell and relaxed, the first on its chosen site and the second on the nearest site of its kind. A vacancy near its own interstitial wasn't tried. Such a pair may heal, but where it doesn't it can be much cheaper than the two apart. Such a cell is neutral, but its dipole still meets its images. That is taken away as for two point charges, of the size that the two have when apart, in the static permittivity, and half of it joins the error bar, taken at their nominal charges if those are larger.

The supercell of 104 atoms, the settings of VASP's r²SCAN+rVV10+U, the formation energy and the crystal's chemical potentials are those of the native point defects. There the perfect cell's energy was −1420.4327 eV, and the band edges gave E_v = −0.006 eV and a gap of 2.02 eV.

## The Al-on-Ga antisite with the Ga-on-Al antisite

The two sites are 3.43 Å apart in the perfect crystal. VASP printed this energy after each step of the relaxation, in eV, and then these last iterations.

```
   1 F= -.14201836E+04 E0= -.14201836E+04  d E =-.879361E-97  mag=     0.0000
   1 F= -.14203412E+04 E0= -.14203412E+04  d E =-.142034E+04  mag=     0.0000
   2 F= -.14204052E+04 E0= -.14204052E+04  d E =-.142041E+04  mag=    -0.0000
   3 F= -.14204135E+04 E0= -.14204135E+04  d E =-.142041E+04  mag=     0.0000
   4 F= -.14204183E+04 E0= -.14204183E+04  d E =-.142042E+04  mag=     0.0000
   5 F= -.14204189E+04 E0= -.14204189E+04  d E =-.142042E+04  mag=     0.0000
   6 F= -.14204191E+04 E0= -.14204191E+04  d E =-.142042E+04  mag=     0.0000
   7 F= -.14204195E+04 E0= -.14204195E+04  d E =-.142042E+04  mag=     0.0000
   8 F= -.14204196E+04 E0= -.14204196E+04  d E =-.142042E+04  mag=     0.0000
   9 F= -.14204195E+04 E0= -.14204195E+04  d E =-.142042E+04  mag=     0.0000
  10 F= -.14204197E+04 E0= -.14204197E+04  d E =-.142042E+04  mag=     0.0000
   1 F= -.14204200E+04 E0= -.14204200E+04  d E =-.258100E-15  mag=     0.0000

       N       E                     dE             d eps       ncg     rms          rms(c)
...
DAV:   4    -0.142041828606E+04    0.12239E-01   -0.71225E-02  2536   0.974E-01    0.259E-01
DAV:   5    -0.142042053315E+04   -0.22471E-02   -0.23065E-02  2264   0.397E-01    0.302E-01
DAV:   6    -0.142042045141E+04    0.81748E-04   -0.25425E-03  2264   0.206E-01    0.196E-01
DAV:   7    -0.142042018449E+04    0.26691E-03   -0.10329E-03  1320   0.119E-01    0.143E-01
DAV:   8    -0.142042000396E+04    0.18053E-03   -0.23941E-03  2104   0.138E-01    0.755E-02
DAV:   9    -0.142041997373E+04    0.30235E-04   -0.48260E-04  1016   0.696E-02
   1 F= -.14204200E+04 E0= -.14204200E+04  d E =-.258100E-15  mag=     0.0000

  free  energy   TOTEN  =     -1420.41997373 eV
  energy  without entropy=    -1420.41997373  energy(sigma->0) =    -1420.41997373
```

With the other k-point the same atoms gave this.

```
   1 F= -.14204191E+04 E0= -.14204191E+04  d E =-.160422E-73  mag=    -0.0000
```

Among the native defects, the two relaxed states gave these values.

| State | E_defect − E_perfect (eV) | Far atoms' constant (V) | E_corr (eV) | E_f against the pure elements, at E_F = 0 (eV) |
|---|---|---|---|---|
| Al-on-Ga antisite at 0 | 2.593 | 0.000 | 0.000 | −1.77 |
| Ga-on-Al antisite at 0 | −2.580 | 0.000 | 0.000 | 1.78 |

The pair's cell lies −1420.4200 − (−1420.4327) = 0.013 eV from the perfect one, and its largest force ended at 0.028 eV/Å. The relaxation and the second sampling of k took 75 min of wall time on 16 CPU cores. Far apart the two are cheapest at charges 0 and 0, where they cost (2.593) + (0.000) + (−2.580) + (0.000) = 0.013 eV, counting each one's difference and its correction. Their binding energy is 0.013 − (0.013) = 0.00 ± 0.01 eV, where a positive value means that they attract. The error bar covers the k-points, the corrections and the three relaxations, and leaves out strain between images and the functional. An exchange adds and removes nothing, so the pair costs 0.01 eV under any conditions.

## The Al-on-Cr antisite with the Cr-on-Al antisite

The two sites are 3.02 Å apart in the perfect crystal. VASP printed this energy after each step of the relaxation, in eV, and then these last iterations.

```
   1 F= -.14185190E+04 E0= -.14185190E+04  d E =-.246561E-24  mag=    -0.0000
   1 F= -.14188411E+04 E0= -.14188411E+04  d E =-.141884E+04  mag=     0.0004
   2 F= -.14189453E+04 E0= -.14189453E+04  d E =-.141895E+04  mag=    -0.0000
   3 F= -.14189964E+04 E0= -.14189964E+04  d E =-.141900E+04  mag=    -0.0001
   4 F= -.14190222E+04 E0= -.14190222E+04  d E =-.141902E+04  mag=    -0.0001
   5 F= -.14190272E+04 E0= -.14190272E+04  d E =-.141903E+04  mag=     0.0001
   6 F= -.14190329E+04 E0= -.14190329E+04  d E =-.141903E+04  mag=    -0.0001
   7 F= -.14190355E+04 E0= -.14190355E+04  d E =-.141904E+04  mag=     0.0001
   8 F= -.14190372E+04 E0= -.14190372E+04  d E =-.141904E+04  mag=    -0.0000
   9 F= -.14190363E+04 E0= -.14190363E+04  d E =-.141904E+04  mag=     0.0001
  10 F= -.14190378E+04 E0= -.14190378E+04  d E =-.141904E+04  mag=     0.0000
  11 F= -.14190377E+04 E0= -.14190377E+04  d E =-.141904E+04  mag=    -0.0000
   1 F= -.14190385E+04 E0= -.14190385E+04  d E =-.750886E-34  mag=    -0.0000

       N       E                     dE             d eps       ncg     rms          rms(c)
...
DAV:   4    -0.141903660565E+04    0.27284E-01   -0.13578E-01  1960   0.837E-01    0.359E-01
DAV:   5    -0.141904026865E+04   -0.36630E-02   -0.36471E-02  2352   0.431E-01    0.406E-01
DAV:   6    -0.141903975085E+04    0.51780E-03   -0.50731E-03  2336   0.209E-01    0.208E-01
DAV:   7    -0.141903913046E+04    0.62040E-03   -0.15193E-03  1720   0.150E-01    0.178E-01
DAV:   8    -0.141903849184E+04    0.63862E-03   -0.19766E-03  1912   0.193E-01    0.612E-02
DAV:   9    -0.141903849245E+04   -0.61787E-06   -0.17365E-03  1880   0.931E-02
   1 F= -.14190385E+04 E0= -.14190385E+04  d E =-.750886E-34  mag=    -0.0000

  free  energy   TOTEN  =     -1419.03849245 eV
  energy  without entropy=    -1419.03849245  energy(sigma->0) =    -1419.03849245
```

With the other k-point the same atoms gave this.

```
   1 F= -.14190359E+04 E0= -.14190359E+04  d E =-.195952E-62  mag=    -0.0001
```

Among the native defects, the two relaxed states gave these values.

| State | E_defect − E_perfect (eV) | Far atoms' constant (V) | E_corr (eV) | E_f against the pure elements, at E_F = 0 (eV) |
|---|---|---|---|---|
| Al-on-Cr antisite at 0 | 5.790 | 0.000 | 0.000 | 0.45 |
| Cr-on-Al antisite at 0 | −4.511 | 0.000 | 0.000 | 0.83 |

The pair's cell lies −1419.0385 − (−1420.4327) = 1.394 eV from the perfect one, and its largest force ended at 0.037 eV/Å. The relaxation and the second sampling of k took 99 min of wall time on 16 CPU cores. Far apart the two are cheapest at charges 0 and 0, where they cost (5.790) + (0.000) + (−4.511) + (0.000) = 1.279 eV, counting each one's difference and its correction. Their binding energy is 1.279 − (1.394) = −0.12 ± 0.01 eV, where a positive value means that they attract. The error bar covers the k-points, the corrections and the three relaxations, and leaves out strain between images and the functional. An exchange adds and removes nothing, so the pair costs 1.39 eV under any conditions.

## The Cr-on-Ga antisite with the Ga-on-Cr antisite

The two sites are 3.10 Å apart in the perfect crystal. VASP printed this energy after each step of the relaxation, in eV, and then these last iterations.

```
   1 F= -.14184704E+04 E0= -.14184704E+04  d E =-.683043E-95  mag=     0.0000
   1 F= -.14186979E+04 E0= -.14186979E+04  d E =-.141870E+04  mag=    -0.0002
   2 F= -.14187789E+04 E0= -.14187789E+04  d E =-.141878E+04  mag=     0.0000
   3 F= -.14188016E+04 E0= -.14188016E+04  d E =-.141880E+04  mag=     0.0001
   4 F= -.14188113E+04 E0= -.14188113E+04  d E =-.141881E+04  mag=    -0.0000
   5 F= -.14188178E+04 E0= -.14188178E+04  d E =-.141882E+04  mag=     0.0000
   6 F= -.14188244E+04 E0= -.14188244E+04  d E =-.141882E+04  mag=     0.0000
   7 F= -.14188294E+04 E0= -.14188294E+04  d E =-.141883E+04  mag=     0.0001
   8 F= -.14188326E+04 E0= -.14188326E+04  d E =-.141883E+04  mag=     0.0001
   9 F= -.14188346E+04 E0= -.14188346E+04  d E =-.141883E+04  mag=     0.0000
  10 F= -.14188361E+04 E0= -.14188361E+04  d E =-.141884E+04  mag=     0.0000
  11 F= -.14188322E+04 E0= -.14188322E+04  d E =-.141883E+04  mag=    -0.0000
  12 F= -.14188369E+04 E0= -.14188369E+04  d E =-.141884E+04  mag=     0.0000
   1 F= -.14188375E+04 E0= -.14188375E+04  d E =-.140999E-13  mag=     0.0000

       N       E                     dE             d eps       ncg     rms          rms(c)
...
DAV:   6    -0.141884189157E+04    0.96725E-03   -0.27093E-02  3016   0.586E-01    0.599E-01
DAV:   7    -0.141884128209E+04    0.60948E-03   -0.94365E-03  2984   0.203E-01    0.559E-01
DAV:   8    -0.141883901001E+04    0.22721E-02   -0.30825E-03  2128   0.212E-01    0.303E-01
DAV:   9    -0.141883777480E+04    0.12352E-02   -0.48911E-03  2648   0.260E-01    0.140E-01
DAV:  10    -0.141883760541E+04    0.16939E-03   -0.20896E-03  2008   0.107E-01    0.121E-01
DAV:  11    -0.141883746105E+04    0.14437E-03   -0.29991E-04   992   0.699E-02
   1 F= -.14188375E+04 E0= -.14188375E+04  d E =-.140999E-13  mag=     0.0000

  free  energy   TOTEN  =     -1418.83746105 eV
  energy  without entropy=    -1418.83746105  energy(sigma->0) =    -1418.83746105
```

With the other k-point the same atoms gave this.

```
   1 F= -.14188359E+04 E0= -.14188359E+04  d E =-.330154E-55  mag=    -0.0000
```

Among the native defects, the two relaxed states gave these values.

| State | E_defect − E_perfect (eV) | Far atoms' constant (V) | E_corr (eV) | E_f against the pure elements, at E_F = 0 (eV) |
|---|---|---|---|---|
| Cr-on-Ga antisite at 0 | −1.682 | 0.000 | 0.000 | −0.71 |
| Ga-on-Cr antisite at 0 | 3.264 | 0.000 | 0.000 | 2.29 |

The pair's cell lies −1418.8375 − (−1420.4327) = 1.595 eV from the perfect one, and its largest force ended at 0.053 eV/Å. The relaxation and the second sampling of k took 103 min of wall time on 16 CPU cores. Far apart the two are cheapest at charges 0 and 0, where they cost (−1.682) + (0.000) + (3.264) + (0.000) = 1.582 eV, counting each one's difference and its correction. Their binding energy is 1.582 − (1.595) = −0.01 ± 0.01 eV, where a positive value means that they attract. The error bar covers the k-points, the corrections and the three relaxations, and leaves out strain between images and the functional. An exchange adds and removes nothing, so the pair costs 1.60 eV under any conditions.

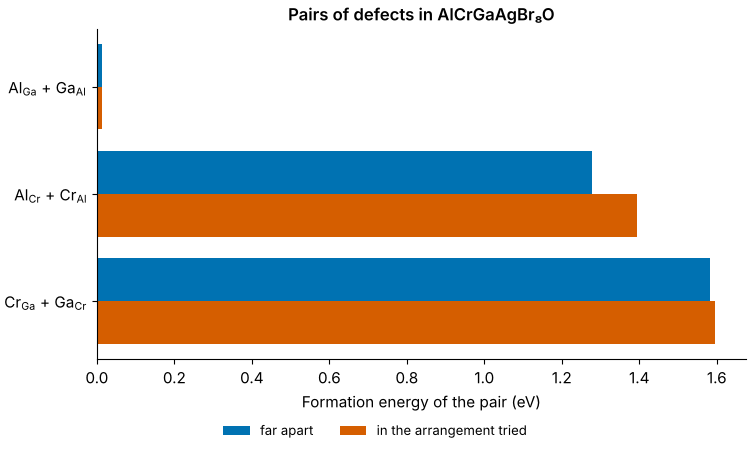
Each neutral pair's formation energy with its two defects far apart, and with the second on the nearest site of its kind to the first one's chosen site, which needn't be the closest pair in the crystal. The difference is their binding energy. A subscript is the site.

One arrangement of each pair was tried: the first defect on its chosen site, and the second on the nearest to that, which needn't be its own best. Another may bind more strongly.
